# Band edges against the vacuum: Nb2V6SnO21, polymorph S2389

The nominal charges in Nb2V6SnO21 are Nb +5, V +5, Sn +2 and O -2.

## Set-up

The slabs are cut from polymorph S2389, as DFT relaxed it. All the spins start parallel, as in the crystal's lowest order. No other order or filling of the orbitals was tried in the slabs. U is 2.6 eV on V, as calculated for this crystal. The crystal's cell and atoms were relaxed without U, and are kept. The slabs are those of the surface energies, with the same indices.

A crystal's levels have no zero of their own, so a slab ties them to the vacuum. A thin slab's own levels are moved by its faces and by confinement, so the crystal's edges are carried into it instead, by the potential at the cores of the atoms in its middle. The ionisation energy runs from the valence top to the vacuum, and the electron affinity from the conduction bottom. Both depend on the face, through its dipole.

## The crystal

In r²SCAN+rVV10+U on a 2×2×2 mesh, VASP printed the potential at each atom's core, and the levels at the k-points of the two edges:

```
 average (electrostatic) potential at core
       1-121.0253       2-120.8043       3-121.0274       4-120.7138       5-121.0012
       6-120.9461       7-120.9731       8-120.9839       9-120.9917      10-120.8011
      11-120.9278      12-120.7398      13-120.9961      14-121.1975      15-121.0024
      16-120.6254      17-121.0183      18-120.8574      19-121.0403      20-121.0468
      21-121.0337      22-120.8273      23-120.9818      24-120.6201      25-121.0154
      26-120.7854      27-121.2778      28-121.1616      29-120.6377      30-120.7135
      31-120.5960      32-120.3808      33-120.6420      34-120.4222      35-120.6481
      36-120.6588      37-120.8113      38-120.8245      39-120.8592      40-120.6381
      41-121.3047      42-121.1246      43-105.5802      44-105.3800      45-105.4932
      46-105.3540      47-105.5123      48-105.3548      49-105.5903      50-102.9275
      51-102.9191      52-105.2605      53-105.2443      54-105.2856      55-113.4290
      56-113.3827      57-112.2670      58-112.1966      59 -82.6845      60 -82.7408

 spin component 1
 k-point     8 :       0.5000    0.5000    0.5000
  band No.  band energies     occupation 
    244       3.0888      1.00000
    245       3.1647      1.00000
    246       3.1907      1.00000
    247       4.6863      0.00000
    248       4.7378      0.00000
    249       4.7886      0.00000

 spin component 2
 k-point     1 :       0.0000    0.0000    0.0000
  band No.  band energies     occupation 
    240       1.2848      1.00000
    241       1.3115      1.00000
    242       1.4961      1.00000
    243       4.4029      0.00000
    244       4.5319      0.00000
    245       4.5778      0.00000
```

The highest filled level is 3.191 eV and the lowest empty one 4.403, on the crystal's own zero. The gap on this mesh is 1.212 eV.

## The (001) face

The slab has 60 atoms in 1 repeat of the crystal, and as cut is 10.9 Å thick. No thicker one was run in DFT.

This is VASP's electrostatic energy of an electron, averaged over planes, on the slab's own zero. Each pair is a height above the slab's middle in Å and the energy in eV.

```
−12.33 3.830; −11.83 3.830; −11.33 3.830; −10.83 3.830; −10.33 3.829; −9.83 3.829; −9.33 3.829; −8.83 3.829; −8.33 3.829; −7.83 3.829; −7.33 3.827; −6.83 3.808; −6.33 3.668; −5.83 2.718; −5.33 2.571; −4.83 1.286; −4.33 −4.057; −3.83 −8.287; −3.33 −12.311; −2.83 −8.746; −2.33 −4.004; −1.83 −2.204; −1.33 −1.888; −0.83 −3.952; −0.33 −11.183; 0.17 −13.223; 0.67 −5.785; 1.17 −2.021; 1.67 −1.891; 2.17 −3.091; 2.67 −6.509; 3.17 −11.004; 3.67 −9.798; 4.17 −5.120; 4.67 −0.004; 5.17 2.596; 5.67 2.411; 6.17 3.467; 6.67 3.743; 7.17 3.780; 7.67 3.785; 8.17 3.785; 8.67 3.785; 9.17 3.785; 9.67 3.785; 10.17 3.785; 10.67 3.785; 11.17 3.786; 11.67 3.786; 12.17 3.786
```

The vacuum level, read 1.5 Å from the cell's edge, is 3.830 eV below the slab and 3.786 above it. It changes by 0.001 eV over the next 0.7 Å inward.

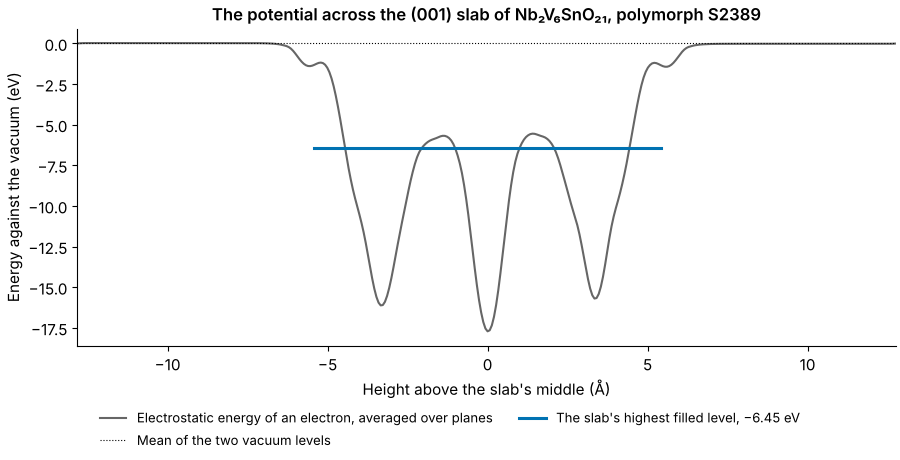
The potential across the (001) slab in r²SCAN+rVV10+U, with the slab's own highest filled level.

VASP printed the potential at each atom's core, and the levels at the k-points of the slab's highest filled one and its lowest empty one:

```
 average (electrostatic) potential at core
       1-127.1188       2-126.3681       3-125.6719       4-126.4513       5-126.6609
       6-127.3448       7-126.5628       8-126.8458       9-127.1318      10-126.8547
      11-126.5058      12-127.9211      13-126.7219      14-128.1705      15-125.7259
      16-127.5386      17-126.6045      18-126.9132      19-127.1918      20-127.1105
      21-127.6221      22-127.7813      23-127.0922      24-127.1461      25-127.3241
      26-126.5474      27-127.2850      28-128.1268      29-126.0263      30-126.7196
      31-127.8408      32-126.6991      33-126.5024      34-127.1132      35-126.8263
      36-126.4505      37-127.3190      38-126.6570      39-126.4752      40-126.3493
      41-126.3627      42-127.1322      43-111.5352      44-111.1395      45-111.4584
      46-111.7557      47-109.3354      48-108.8461      49-112.0856      50-111.7437
      51-111.3544      52-110.7588      53-111.1875      54-111.5514      55-119.2573
      56-117.5217      57-119.0235      58-119.1974      59 -89.1946      60 -89.2251

 spin component 1
 k-point     3 :       0.0000    0.3333    0.0000
  band No.  band energies     occupation 
    244      -3.2872      1.00000
    245      -2.8229      1.00000
    246      -2.6400      1.00000
    247      -1.8332      0.00000
    248      -1.6886      0.00000
    249      -1.4667      0.00000
```

The potential at each atom's core, in eV, is compared with that at the same site of the crystal. The atoms marked as inner give the shift between the two zeros, and the others show how far the face's influence reaches.

| Atom | Height (Å) | In the slab | In the crystal | Shift | Inner |
| --- | --- | --- | --- | --- | --- |
| O 1 | −5.64 | −127.119 | −120.928 | −6.191 |  |
| O 3 | −4.43 | −125.672 | −120.620 | −5.052 |  |
| O 2 | −4.31 | −126.368 | −120.984 | −5.384 |  |
| V 43 | −4.13 | −111.535 | −105.590 | −5.945 |  |
| O 9 | −4.09 | −127.132 | −121.018 | −6.114 |  |
| O 5 | −3.98 | −126.661 | −120.857 | −5.803 |  |
| O 6 | −3.66 | −127.345 | −121.002 | −6.342 |  |
| V 44 | −3.49 | −111.139 | −105.354 | −5.785 |  |
| O 4 | −3.46 | −126.451 | −121.034 | −5.418 |  |
| O 7 | −3.45 | −126.563 | −121.198 | −5.365 |  |
| O 11 | −3.27 | −126.506 | −120.625 | −5.880 |  |
| Sn 59 | −3.23 | −89.195 | −82.741 | −6.454 |  |
| O 8 | −3.22 | −126.846 | −121.305 | −5.541 |  |
| Nb 56 | −3.11 | −117.522 | −112.197 | −5.325 |  |
| Nb 55 | −3.09 | −119.257 | −113.383 | −5.875 |  |
| O 10 | −2.76 | −126.855 | −121.040 | −5.814 |  |
| V 45 | −2.60 | −111.458 | −105.512 | −5.946 |  |
| O 12 | −2.27 | −127.921 | −121.015 | −6.906 |  |
| O 13 | −1.93 | −126.722 | −120.785 | −5.937 | yes |
| O 14 | −1.63 | −128.171 | −120.827 | −7.343 | yes |
| O 15 | −1.61 | −125.726 | −120.422 | −5.304 | yes |
| O 16 | −1.25 | −127.539 | −120.825 | −6.714 | yes |
| O 17 | −0.96 | −126.605 | −120.811 | −5.793 | yes |
| V 46 | −0.49 | −111.756 | −105.244 | −6.511 | yes |
| O 18 | −0.39 | −126.913 | −120.381 | −6.532 | yes |
| O 19 | −0.29 | −127.192 | −120.648 | −6.544 | yes |
| O 20 | −0.21 | −127.111 | −120.638 | −6.473 | yes |
| Nb 57 | −0.19 | −119.023 | −112.267 | −6.757 | yes |
| O 21 | −0.02 | −127.622 | −120.996 | −6.626 | yes |
| V 47 | 0.00 | −109.335 | −102.919 | −6.416 | yes |
| O 22 | 0.04 | −127.781 | −121.162 | −6.620 | yes |
| V 48 | 0.05 | −108.846 | −102.927 | −5.919 | yes |
| V 49 | 0.18 | −112.086 | −105.380 | −6.706 | yes |
| O 23 | 0.27 | −127.092 | −120.596 | −6.496 | yes |
| O 24 | 0.34 | −127.146 | −120.642 | −6.504 | yes |
| O 25 | 0.36 | −127.324 | −120.713 | −6.611 | yes |
| V 50 | 0.53 | −111.744 | −105.260 | −6.483 | yes |
| O 26 | 0.97 | −126.547 | −120.859 | −5.688 | yes |
| O 27 | 1.29 | −127.285 | −120.638 | −6.647 | yes |
| O 28 | 1.55 | −128.127 | −120.946 | −7.181 | yes |
| O 29 | 1.72 | −126.026 | −120.659 | −5.368 | yes |
| O 30 | 1.95 | −126.720 | −120.801 | −5.918 | yes |
| O 31 | 2.30 | −127.841 | −120.992 | −6.849 |  |
| V 51 | 2.59 | −111.354 | −105.493 | −5.861 |  |
| O 32 | 2.59 | −126.699 | −120.973 | −5.726 |  |
| Nb 58 | 3.05 | −119.197 | −113.429 | −5.768 |  |
| V 52 | 3.16 | −110.759 | −105.286 | −5.473 |  |
| Sn 60 | 3.25 | −89.225 | −82.684 | −6.541 |  |
| O 35 | 3.32 | −126.826 | −121.278 | −5.549 |  |
| O 33 | 3.36 | −126.502 | −120.714 | −5.789 |  |
| O 36 | 3.40 | −126.451 | −121.125 | −5.326 |  |
| O 39 | 3.41 | −126.475 | −121.001 | −5.474 |  |
| V 53 | 3.48 | −111.188 | −105.355 | −5.833 |  |
| O 37 | 3.63 | −127.319 | −121.027 | −6.292 |  |
| O 38 | 3.90 | −126.657 | −120.804 | −5.853 |  |
| O 34 | 4.06 | −127.113 | −121.025 | −6.088 |  |
| V 54 | 4.16 | −111.551 | −105.580 | −5.971 |  |
| O 40 | 4.35 | −126.349 | −120.740 | −5.609 |  |
| O 41 | 4.37 | −126.363 | −121.047 | −5.316 |  |
| O 42 | 5.65 | −127.132 | −120.982 | −6.150 |  |

The 24 inner atoms' mean shift is −6.379 eV, with a scatter of 0.496 about a slope that, if it went on, would drop 0.13 eV from the middle to a side.

No band edges are taken from this face, since the inner cores' shifts scatter by 0.50 eV, so its middle isn't like the crystal. Its own highest filled level lies 6.47 and 6.43 eV under the vacuum below and above.

## Limits

The faces are clean and in vacuum. Water, adsorbates or another termination add dipoles, which would move these levels. Spin–orbit coupling is left out, and would move an edge that lies on a heavy element. An edge that lies in a shell with a U moves with that U, whose own error isn't in the bar, and multiplets are left out. (001) gives no band edges, since the inner cores' shifts scatter by 0.50 eV, so its middle isn't like the crystal.

With the slabs' settings the crystal itself has forces of up to 0.66 eV/Å, so it is far from rest under U. No error bar covers that.
